# The electronic structure of BaTi4Ge8, state by state

BaTi4Ge8 is treated as an alloy, with no charges. A search with a learned interatomic potential found its low states, of which a few were chosen to stand for the rest. The states were relaxed in DFT (VASP 6.6.1, r²SCAN+rVV10, PAW, a cutoff of 600 eV, no spin-orbit coupling and no U), keeping their symmetry. They were picked by the potential's energies, as the lowest states of the close polymorphs and of some unlike ones, so some low states are left out. The relaxations used a coarser k-mesh than the final energies and bands. A structure is given by its space group, its conventional cell in Å and degrees, and one atom of each site, with its Wyckoff position and fractional coordinates. Wave vectors and meshes refer to the primitive cell that was calculated, which isn't always the one printed. An atom's neighbours are those within 1.2 times the distance of its nearest, with each distance scaled by the two atoms' covalent radii, and any within the sum of those radii.

S1, an ordered state, has 26 atoms in the cell that was calculated.
Its relaxation, from the learned potential's structure, with the volume in Å³/atom, the pressure in GPa, the largest force in eV/Å and the energy in meV/atom above the last step's:
18.479 -0.43 0.166 +1.82
18.454 +0.04 0.053 +0.06
18.463 +0.03 0.011 0.00
Relaxed:
Amm2; a 7.243, b 3.673, c 36.081, α 90.0, β 90.0, γ 90.0
Ba 2b 0.500 0.000 0.249
Ba 2a 0.000 0.000 0.287
Ti 2b 0.500 0.500 0.141
Ti 4c 0.748 0.000 0.446
Ti 2b 0.500 0.500 0.392
Ti 4c 0.751 0.000 0.026
Ti 2a 0.000 0.500 0.139
Ti 2a 0.000 0.500 0.386
Ge 4c 0.754 0.000 0.163
Ge 2b 0.500 0.500 0.462
Ge 4c 0.687 0.500 0.327
Ge 4c 0.822 0.500 0.209
Ge 4c 0.746 0.000 0.373
Ge 2b 0.500 0.500 0.010
Ge 2b 0.500 0.000 0.085
Ge 4c 0.750 0.500 0.084
Ge 2a 0.000 0.500 0.457
Ge 2a 0.000 0.500 0.007
Ge 2a 0.000 0.000 0.084
Ba has 8 neighbours at 3.26–3.87 Å (uncounted ones from 3.59); Ti has 11 to 14 neighbours at 2.51–4.31 Å (uncounted ones from 3.11); Ge has 7 to 9 neighbours at 2.51–3.62 Å (uncounted ones from 3.23).

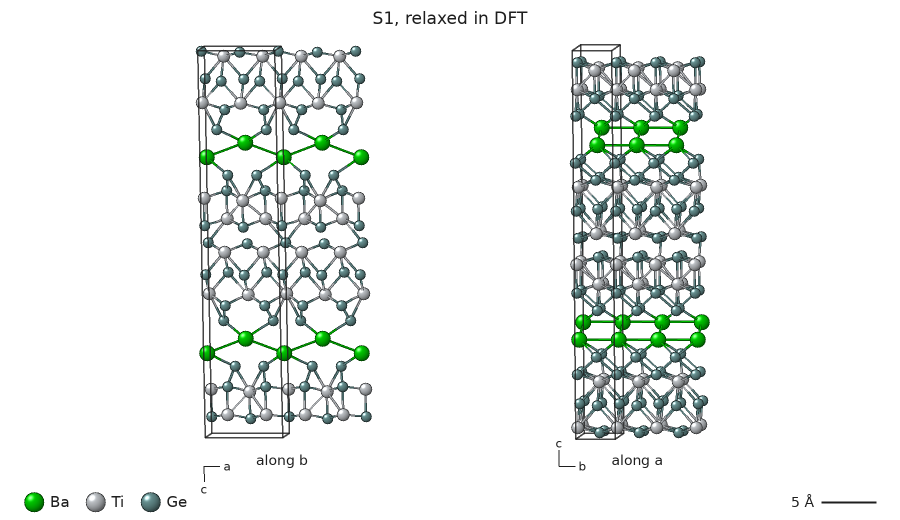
S1, relaxed in DFT, seen along b (left) and along a (right), with its conventional cell outlined.

Volume 18.46 Å³/atom. Energy 0.0 meV/atom above DFT's lowest, where the learned potential had 0.0 above its own lowest of these.
On the final k-mesh, 9×5×2, the largest force is 0.074 eV/Å.
It is a metal, with 0.373 states per eV and atom at the Fermi level, whose weight in the atoms' spheres is 70% Ti d, 19% Ge p and 4% Ge d.
The relaxation and the bands in r²SCAN+rVV10 took 9083 s on 16 CPU cores (Intel(R) Xeon(R) Processor).
The bands nearest the Fermi level, in eV from it:
Γ: -1.23 -0.77 -0.57 -0.47 -0.37 -0.27 -0.17 -0.15 0.26 0.28 0.38 0.41 0.51 0.52 0.52 0.88
Y: -1.22 -0.77 -0.57 -0.46 -0.36 -0.28 -0.19 -0.15 0.15 0.38 0.39 0.42 0.51 0.53 0.62 0.83
C_0: -1.88 -1.81 -1.55 -1.31 -1.29 -1.19 -1.12 -0.93 -0.55 -0.21 -0.14 0.07 0.73 0.85 1.12 1.39
SIGMA_0: -1.88 -1.81 -1.55 -1.31 -1.29 -1.19 -1.12 -0.93 -0.55 -0.21 -0.14 0.07 0.73 0.85 1.12 1.39
Z: -1.20 -1.02 -0.66 -0.60 -0.47 -0.43 -0.11 -0.04 0.14 0.17 0.24 0.33 0.56 0.59 0.62 0.66
A_0: -2.20 -2.07 -1.86 -1.83 -1.76 -1.42 -1.21 -1.02 -0.77 -0.64 -0.14 0.13 0.47 0.52 0.77 0.87
E_0: -2.20 -2.07 -1.86 -1.83 -1.76 -1.42 -1.21 -1.02 -0.77 -0.64 -0.14 0.13 0.47 0.52 0.77 0.87
T: -1.18 -1.06 -0.56 -0.47 -0.43 -0.43 -0.27 -0.07 0.15 0.17 0.32 0.36 0.55 0.57 0.65 0.70
S: -1.88 -1.81 -1.55 -1.31 -1.30 -1.19 -1.10 -0.94 -0.54 -0.21 -0.15 0.07 0.73 0.85 1.12 1.39
R: -2.20 -2.08 -1.89 -1.82 -1.75 -1.43 -1.21 -1.01 -0.77 -0.64 -0.14 0.13 0.47 0.52 0.78 0.87
0.2 of the way from Γ to Y: -1.23 -0.77 -0.57 -0.46 -0.36 -0.27 -0.17 -0.15 0.23 0.31 0.38 0.41 0.51 0.52 0.53 0.88
0.4 of the way from Γ to Y: -1.23 -0.77 -0.57 -0.46 -0.36 -0.27 -0.17 -0.15 0.20 0.35 0.38 0.42 0.51 0.53 0.54 0.88
0.6 of the way from Γ to Y: -1.23 -0.77 -0.57 -0.46 -0.36 -0.28 -0.18 -0.15 0.17 0.37 0.38 0.42 0.51 0.53 0.57 0.86
0.8 of the way from Γ to Y: -1.22 -0.77 -0.57 -0.46 -0.36 -0.28 -0.19 -0.15 0.16 0.38 0.38 0.42 0.51 0.53 0.60 0.84
0.2 of the way from Y to C_0: -1.11 -1.08 -0.81 -0.69 -0.59 -0.43 -0.16 -0.03 0.11 0.24 0.36 0.43 0.45 0.65 0.74 0.82
0.4 of the way from Y to C_0: -1.30 -1.11 -0.97 -0.80 -0.69 -0.60 -0.50 -0.49 -0.43 -0.14 0.28 0.39 0.56 0.70 0.80 0.86
0.6 of the way from Y to C_0: -1.46 -1.35 -1.24 -1.17 -1.02 -0.99 -0.98 -0.76 -0.74 -0.47 0.32 0.34 0.65 0.74 0.95 1.09
0.8 of the way from Y to C_0: -1.73 -1.67 -1.48 -1.26 -1.18 -1.17 -1.13 -0.95 -0.64 -0.62 0.05 0.36 0.64 0.87 1.18 1.31
0.2 of the way from SIGMA_0 to Γ: -1.74 -1.64 -1.49 -1.25 -1.21 -1.17 -1.06 -0.93 -0.68 -0.59 0.01 0.36 0.64 0.83 1.17 1.34
0.4 of the way from SIGMA_0 to Γ: -1.55 -1.43 -1.26 -1.13 -1.05 -1.03 -0.99 -0.73 -0.71 -0.50 0.31 0.33 0.65 0.77 0.95 1.06
0.6 of the way from SIGMA_0 to Γ: -1.37 -1.10 -0.98 -0.79 -0.74 -0.57 -0.54 -0.51 -0.50 -0.10 0.28 0.40 0.58 0.70 0.81 0.89
0.8 of the way from SIGMA_0 to Γ: -1.09 -1.05 -0.81 -0.71 -0.59 -0.42 -0.03 -0.03 0.05 0.11 0.36 0.42 0.45 0.69 0.74 0.80
0.2 of the way from Γ to Z: -1.23 -0.83 -0.65 -0.51 -0.51 -0.31 -0.12 0.05 0.07 0.29 0.32 0.46 0.51 0.52 0.69 0.84
0.4 of the way from Γ to Z: -1.15 -0.89 -0.73 -0.71 -0.63 -0.21 -0.16 -0.02 0.12 0.26 0.33 0.49 0.50 0.58 0.69 0.80
0.6 of the way from Γ to Z: -1.13 -0.87 -0.83 -0.73 -0.61 -0.23 -0.12 -0.06 0.07 0.30 0.31 0.40 0.55 0.59 0.67 0.75
0.8 of the way from Γ to Z: -1.17 -1.00 -0.79 -0.62 -0.52 -0.26 -0.15 -0.08 0.12 0.22 0.27 0.35 0.56 0.57 0.68 0.69
0.2 of the way from Z to A_0: -0.96 -0.85 -0.80 -0.69 -0.45 -0.45 -0.31 -0.18 -0.05 0.13 0.34 0.41 0.54 0.58 0.80 0.83
0.4 of the way from Z to A_0: -1.22 -1.21 -1.14 -0.99 -0.69 -0.61 -0.44 -0.34 -0.30 -0.17 0.05 0.26 0.45 0.64 0.81 0.92
0.6 of the way from Z to A_0: -1.64 -1.57 -1.56 -1.38 -1.12 -0.92 -0.88 -0.86 -0.48 -0.39 -0.22 0.15 0.38 0.44 0.80 0.97
0.8 of the way from Z to A_0: -2.07 -1.95 -1.87 -1.85 -1.55 -1.38 -1.11 -0.98 -0.70 -0.57 -0.10 0.18 0.37 0.38 0.69 1.03
0.2 of the way from E_0 to T: -1.99 -1.88 -1.87 -1.77 -1.49 -1.28 -1.11 -0.98 -0.77 -0.62 -0.09 0.19 0.34 0.42 0.59 0.96
0.4 of the way from E_0 to T: -1.60 -1.54 -1.53 -1.42 -1.17 -0.98 -0.92 -0.74 -0.63 -0.29 -0.09 0.03 0.40 0.50 0.77 0.99
0.6 of the way from E_0 to T: -1.28 -1.25 -1.13 -0.98 -0.71 -0.59 -0.45 -0.24 -0.21 -0.12 -0.02 0.18 0.49 0.72 0.78 0.94
0.8 of the way from E_0 to T: -1.02 -0.87 -0.78 -0.60 -0.43 -0.41 -0.26 -0.21 -0.08 0.12 0.35 0.43 0.53 0.65 0.80 0.81
0.2 of the way from T to Y: -1.20 -0.98 -0.66 -0.62 -0.48 -0.26 -0.21 -0.14 0.14 0.21 0.34 0.37 0.48 0.57 0.71 0.72
0.4 of the way from T to Y: -1.25 -0.82 -0.74 -0.73 -0.61 -0.25 -0.16 -0.06 0.09 0.30 0.36 0.39 0.49 0.60 0.67 0.76
0.6 of the way from T to Y: -1.26 -0.85 -0.71 -0.70 -0.60 -0.23 -0.20 0.01 0.12 0.26 0.36 0.47 0.50 0.55 0.69 0.82
0.8 of the way from T to Y: -1.23 -0.85 -0.63 -0.51 -0.49 -0.30 -0.15 0.04 0.07 0.29 0.38 0.42 0.51 0.52 0.78 0.84
0.2 of the way from Γ to S: -1.09 -1.06 -0.81 -0.71 -0.59 -0.42 -0.04 -0.03 0.06 0.12 0.36 0.42 0.45 0.69 0.74 0.80
0.4 of the way from Γ to S: -1.36 -1.09 -0.97 -0.79 -0.73 -0.57 -0.52 -0.51 -0.49 -0.10 0.28 0.40 0.58 0.70 0.81 0.88
0.6 of the way from Γ to S: -1.52 -1.40 -1.25 -1.15 -1.04 -1.01 -0.98 -0.73 -0.72 -0.48 0.32 0.32 0.65 0.76 0.95 1.06
0.8 of the way from Γ to S: -1.73 -1.65 -1.48 -1.25 -1.19 -1.17 -1.06 -0.96 -0.66 -0.61 0.03 0.36 0.64 0.85 1.18 1.33
0.2 of the way from S to R: -1.95 -1.80 -1.59 -1.35 -1.30 -1.26 -1.07 -0.94 -0.62 -0.28 -0.10 -0.03 0.71 0.72 1.28 1.34
0.4 of the way from S to R: -1.95 -1.79 -1.71 -1.69 -1.31 -1.17 -1.15 -1.02 -0.75 -0.41 -0.20 -0.02 0.61 0.64 1.18 1.33
0.6 of the way from S to R: -1.99 -1.87 -1.83 -1.77 -1.56 -1.28 -1.10 -1.02 -0.88 -0.51 -0.29 0.11 0.53 0.62 0.98 1.07
0.8 of the way from S to R: -2.08 -2.02 -1.87 -1.79 -1.76 -1.33 -1.22 -0.98 -0.88 -0.55 -0.27 0.27 0.35 0.67 0.78 0.88
0.2 of the way from R to Z: -2.04 -1.90 -1.87 -1.84 -1.52 -1.35 -1.11 -0.97 -0.72 -0.59 -0.10 0.18 0.36 0.40 0.65 0.99
0.4 of the way from R to Z: -1.62 -1.55 -1.54 -1.38 -1.13 -0.91 -0.91 -0.81 -0.52 -0.37 -0.18 0.13 0.38 0.46 0.80 0.97
0.6 of the way from R to Z: -1.22 -1.21 -1.13 -0.99 -0.69 -0.60 -0.44 -0.33 -0.29 -0.15 0.05 0.25 0.46 0.66 0.80 0.92
0.8 of the way from R to Z: -0.96 -0.85 -0.80 -0.69 -0.45 -0.45 -0.31 -0.18 -0.05 0.12 0.34 0.41 0.54 0.58 0.80 0.82
0.2 of the way from Z to T: -1.20 -1.03 -0.64 -0.59 -0.47 -0.43 -0.12 -0.04 0.14 0.17 0.25 0.33 0.56 0.59 0.62 0.66
0.4 of the way from Z to T: -1.19 -1.04 -0.59 -0.58 -0.47 -0.43 -0.15 -0.05 0.14 0.17 0.28 0.33 0.56 0.60 0.61 0.67
0.6 of the way from Z to T: -1.19 -1.05 -0.57 -0.53 -0.47 -0.43 -0.20 -0.06 0.15 0.17 0.31 0.32 0.56 0.58 0.63 0.68
0.8 of the way from Z to T: -1.18 -1.05 -0.56 -0.47 -0.47 -0.43 -0.25 -0.07 0.15 0.17 0.32 0.34 0.56 0.56 0.64 0.69
The density of states per eV and atom, smeared by 0.1 eV, against the energy in eV from the Fermi level. An orbital's share counts only what lies in the atoms' spheres. Energies with no states are left out. Columns: total, Ti d, Ge s, Ge p.
-8.0: 0.30 0.01 0.15 0.02
-7.8: 0.28 0.01 0.14 0.02
-7.6: 0.21 0.01 0.10 0.02
-7.4: 0.15 0.00 0.08 0.01
-7.2: 0.12 0.00 0.06 0.01
-7.0: 0.05 0.00 0.03 0.00
-6.8: 0.14 0.00 0.07 0.01
-6.6: 0.18 0.01 0.08 0.02
-6.4: 0.12 0.00 0.05 0.01
-6.2: 0.10 0.00 0.04 0.01
-6.0: 0.13 0.00 0.03 0.03
-5.8: 0.09 0.00 0.01 0.03
-5.6: 0.12 0.00 0.01 0.03
-5.4: 0.15 0.01 0.02 0.04
-5.2: 0.20 0.01 0.02 0.06
-5.0: 0.31 0.01 0.02 0.09
-4.8: 0.32 0.01 0.02 0.10
-4.6: 0.42 0.02 0.02 0.13
-4.4: 0.37 0.02 0.02 0.11
-4.2: 0.23 0.01 0.01 0.07
-4.0: 0.28 0.02 0.01 0.09
-3.8: 0.45 0.03 0.02 0.14
-3.6: 0.50 0.04 0.02 0.15
-3.4: 0.60 0.05 0.02 0.19
-3.2: 0.54 0.05 0.01 0.17
-3.0: 0.48 0.05 0.01 0.15
-2.8: 0.62 0.08 0.01 0.20
-2.6: 0.59 0.08 0.01 0.19
-2.4: 0.68 0.10 0.01 0.20
-2.2: 0.70 0.13 0.01 0.20
-2.0: 0.72 0.15 0.02 0.20
-1.8: 0.68 0.16 0.01 0.18
-1.6: 0.53 0.14 0.01 0.13
-1.4: 0.47 0.14 0.01 0.10
-1.2: 0.54 0.19 0.01 0.10
-1.0: 0.55 0.20 0.01 0.09
-0.8: 0.46 0.17 0.01 0.08
-0.6: 0.47 0.17 0.01 0.08
-0.4: 0.42 0.17 0.01 0.06
-0.2: 0.43 0.17 0.01 0.06
0.0: 0.38 0.17 0.01 0.04
0.2: 0.30 0.14 0.00 0.03
0.4: 0.41 0.19 0.01 0.04
0.6: 0.59 0.28 0.01 0.05
0.8: 0.55 0.27 0.01 0.05
1.0: 0.67 0.35 0.02 0.05
1.2: 0.83 0.46 0.02 0.06
1.4: 1.04 0.58 0.04 0.07
1.6: 1.10 0.65 0.04 0.07
1.8: 1.29 0.82 0.04 0.07
2.0: 1.36 0.83 0.05 0.08
2.2: 1.02 0.56 0.06 0.07
2.4: 0.89 0.44 0.06 0.07
2.6: 0.82 0.40 0.06 0.07
2.8: 0.73 0.33 0.05 0.08
3.0: 0.69 0.29 0.05 0.08
3.2: 0.73 0.31 0.05 0.09
3.4: 0.70 0.27 0.04 0.10
3.6: 0.75 0.28 0.04 0.11
3.8: 0.64 0.22 0.03 0.10
4.0: 0.63 0.20 0.03 0.10
4.2: 0.62 0.17 0.03 0.12
4.4: 0.66 0.16 0.03 0.12
4.6: 0.64 0.15 0.02 0.12
4.8: 0.68 0.14 0.03 0.14
5.0: 0.67 0.14 0.03 0.15
5.2: 0.66 0.12 0.03 0.14
5.4: 0.62 0.11 0.02 0.13

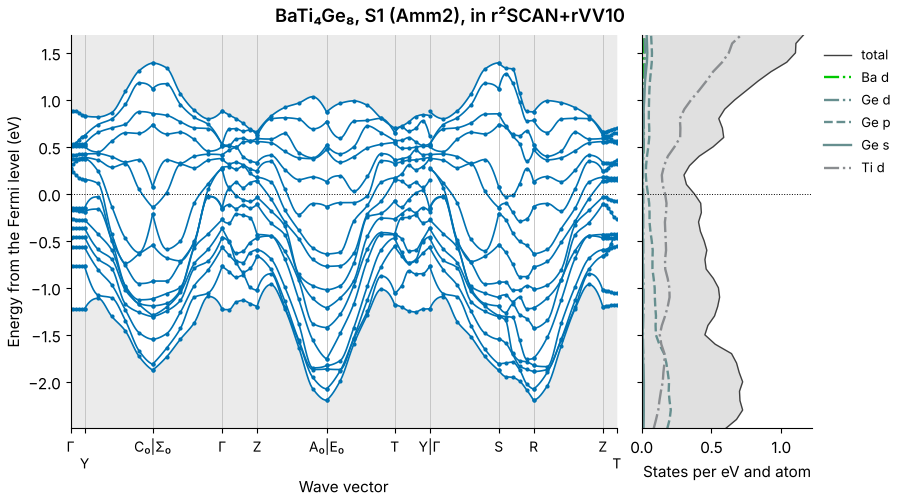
Bands and density of states of S1, in its cell of 26 atoms. It is a metal. Dots are calculated levels and lines join them in order of energy; only 16 bands round the Fermi level were kept, and any others lie in the grey areas.

S2, an ordered state, has 39 atoms in the cell that was calculated.
Its relaxation, from the learned potential's structure, with the volume in Å³/atom, the pressure in GPa, the largest force in eV/Å and the energy in meV/atom above the last step's:
18.506 -0.47 0.214 +1.47
18.478 -0.03 0.112 +0.30
18.465 +0.06 0.120 +0.33
18.474 +0.01 0.015 +0.11
18.474 -0.02 0.122 +1.09
18.479 +0.22 0.025 +0.71
18.479 -0.01 0.095 +0.49
18.462 +0.11 0.058 +0.06
18.481 -0.05 0.011 0.00
The relaxation didn't finish. Its last structure:
Cm; a 35.774, b 3.690, c 10.920, α 90.0, β 90.3, γ 90.0
Ba 2a 0.176 0.500 0.988
Ba 2a 0.160 0.500 0.335
Ba 2a 0.139 0.500 0.679
Ti 2a 0.281 0.000 0.997
Ti 2a 0.479 0.000 0.167
Ti 2a 0.033 0.000 0.006
Ti 2a 0.397 0.500 0.167
Ti 2a 0.282 0.000 0.336
Ti 2a 0.479 0.000 0.500
Ti 2a 0.036 0.000 0.333
Ti 2a 0.399 0.500 0.500
Ti 2a 0.284 0.000 0.661
Ti 2a 0.479 0.000 0.837
Ti 2a 0.038 0.000 0.671
Ti 2a 0.398 0.500 0.833
Ge 2a 0.263 0.500 0.167
Ge 2a 0.462 0.500 0.001
Ge 2a 0.100 0.000 0.137
Ge 2a 0.219 0.000 0.180
Ge 2a 0.052 0.500 0.169
Ge 2a 0.414 0.000 0.000
Ge 2a 0.338 0.500 0.998
Ge 2a 0.339 0.000 0.166
Ge 2a 0.259 0.500 0.499
Ge 2a 0.465 0.500 0.333
Ge 2a 0.096 0.000 0.484
Ge 2a 0.213 0.000 0.537
Ge 2a 0.050 0.500 0.503
Ge 2a 0.416 0.000 0.333
Ge 2a 0.339 0.500 0.334
Ge 2a 0.340 0.000 0.499
Ge 2a 0.260 0.500 0.827
Ge 2a 0.467 0.500 0.668
Ge 2a 0.097 0.000 0.888
Ge 2a 0.216 0.000 0.775
Ge 2a 0.052 0.500 0.840
Ge 2a 0.417 0.000 0.667
Ge 2a 0.340 0.500 0.665
Ge 2a 0.340 0.000 0.832
Ba has 8 or 10 neighbours at 3.19–3.84 Å (uncounted ones from 3.47); Ti has 10 to 15 neighbours at 2.51–4.21 Å (uncounted ones from 3.13); Ge has 6 to 9 neighbours at 2.43–3.69 Å (uncounted ones from 3.24).

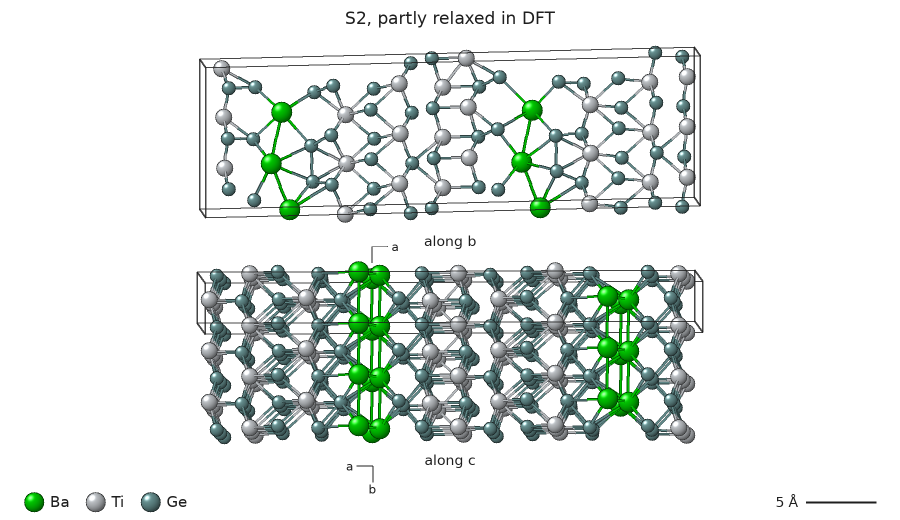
S2, partly relaxed in DFT, seen along b (above) and along c (below), with its conventional cell outlined.

Volume 18.48 Å³/atom. Energy +6.6 meV/atom above DFT's lowest, where the learned potential had +6.1 above its own lowest of these.
On the final k-mesh, 9×3×2, the largest force is 0.122 eV/Å.
It is a metal, with 0.386 states per eV and atom at the Fermi level, whose weight in the atoms' spheres is 70% Ti d, 20% Ge p and 4% Ge d.
The relaxation and the bands in r²SCAN+rVV10 took 11223 s on 16 CPU cores (AMD EPYC), not counting earlier runs of it.
The density of states per eV and atom, smeared by 0.1 eV, against the energy in eV from the Fermi level. An orbital's share counts only what lies in the atoms' spheres. Energies with no states are left out. Columns: total, Ti d, Ge s, Ge p.
-8.0: 0.26 0.01 0.13 0.02
-7.8: 0.25 0.01 0.13 0.02
-7.6: 0.23 0.01 0.11 0.02
-7.4: 0.10 0.00 0.05 0.01
-7.2: 0.12 0.00 0.06 0.01
-7.0: 0.17 0.01 0.08 0.01
-6.8: 0.19 0.01 0.09 0.02
-6.6: 0.21 0.01 0.09 0.02
-6.4: 0.08 0.00 0.03 0.01
-6.2: 0.08 0.00 0.03 0.01
-6.0: 0.09 0.00 0.02 0.02
-5.8: 0.06 0.00 0.01 0.02
-5.6: 0.15 0.00 0.01 0.04
-5.4: 0.18 0.01 0.02 0.05
-5.2: 0.17 0.01 0.02 0.05
-5.0: 0.27 0.01 0.02 0.08
-4.8: 0.31 0.01 0.02 0.09
-4.6: 0.41 0.02 0.02 0.13
-4.4: 0.41 0.02 0.02 0.13
-4.2: 0.26 0.01 0.01 0.08
-4.0: 0.30 0.02 0.01 0.09
-3.8: 0.42 0.03 0.02 0.13
-3.6: 0.53 0.04 0.02 0.17
-3.4: 0.54 0.05 0.02 0.17
-3.2: 0.52 0.05 0.01 0.17
-3.0: 0.57 0.06 0.01 0.18
-2.8: 0.60 0.07 0.01 0.20
-2.6: 0.59 0.08 0.01 0.18
-2.4: 0.63 0.10 0.01 0.19
-2.2: 0.63 0.12 0.01 0.18
-2.0: 0.74 0.16 0.02 0.20
-1.8: 0.67 0.16 0.01 0.17
-1.6: 0.61 0.15 0.01 0.15
-1.4: 0.54 0.15 0.01 0.12
-1.2: 0.56 0.19 0.01 0.10
-1.0: 0.52 0.19 0.01 0.09
-0.8: 0.44 0.16 0.01 0.08
-0.6: 0.50 0.19 0.01 0.08
-0.4: 0.41 0.17 0.01 0.06
-0.2: 0.38 0.16 0.01 0.05
0.0: 0.40 0.18 0.01 0.05
0.2: 0.33 0.15 0.01 0.04
0.4: 0.38 0.18 0.01 0.03
0.6: 0.56 0.27 0.01 0.05
0.8: 0.58 0.29 0.01 0.05
1.0: 0.71 0.39 0.02 0.06
1.2: 0.87 0.49 0.03 0.06
1.4: 1.02 0.58 0.04 0.07
1.6: 1.16 0.70 0.03 0.07
1.8: 1.36 0.86 0.04 0.07
2.0: 1.26 0.75 0.05 0.08
2.2: 0.98 0.52 0.06 0.07
2.4: 0.79 0.40 0.05 0.06

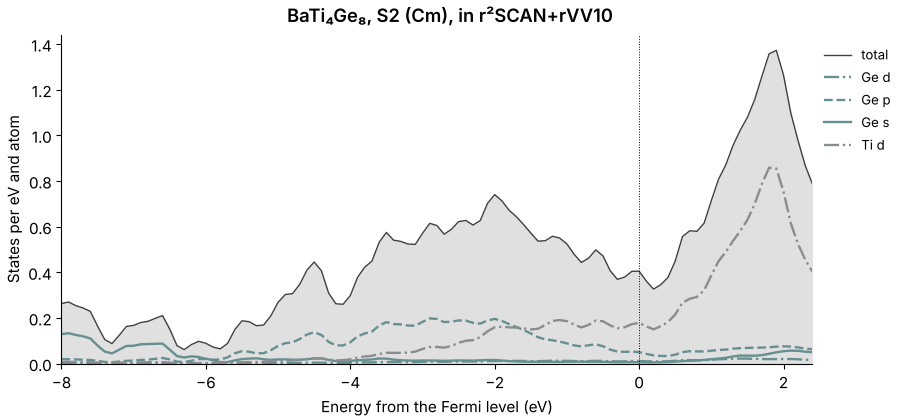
Density of states of S2, smeared by 0.1 eV. It is a metal. No bands along a path were calculated for this cell of 39 atoms.

S3, an ordered state, has 26 atoms in the cell that was calculated.
Its relaxation, from the learned potential's structure, with the volume in Å³/atom, the pressure in GPa, the largest force in eV/Å and the energy in meV/atom above the last step's:
18.499 -0.39 0.173 +2.57
18.468 +0.04 0.052 +1.09
18.474 +0.01 0.015 +0.96
18.474 0.00 0.102 +0.11
18.476 +0.20 0.030 0.00
18.513 -0.21 0.018 +0.04
18.492 -0.41 0.007 +0.01
18.087 +2.13 0.177 +2.95
18.492 +0.17 0.089 +1.19
18.521 -0.04 0.037 +1.02
18.521 -0.27 0.089 +0.24
18.472 +0.14 0.068 +0.05
18.489 +0.07 0.011 0.00
Relaxed:
Imm2; a 3.682, b 7.317, c 35.685, α 90.0, β 90.0, γ 90.0
Ba 2b 0.000 0.500 0.741
Ba 2a 0.000 0.000 0.712
Ti 2a 0.500 0.500 0.598
Ti 2b 0.500 0.000 0.906
Ti 4d 0.000 0.745 0.844
Ti 4d 0.500 0.252 0.984
Ti 2b 0.500 0.000 0.600
Ti 2a 0.500 0.500 0.901
Ge 4d 0.000 0.746 0.621
Ge 4d 0.000 0.251 0.916
Ge 4d 0.500 0.783 0.785
Ge 4d 0.500 0.319 0.667
Ge 2b 0.500 0.000 0.836
Ge 2a 0.000 0.000 0.966
Ge 4d 0.500 0.751 0.542
Ge 2b 0.000 0.500 0.541
Ge 2a 0.500 0.500 0.827
Ge 2b 0.000 0.500 0.965
Ge 2a 0.000 0.000 0.542
Ba has 8 neighbours at 3.18–3.79 Å (uncounted ones from 3.47); Ti has 12 to 14 neighbours at 2.52–4.11 Å (uncounted ones from 3.34); Ge has 7 to 9 neighbours at 2.43–3.74 Å (uncounted ones from 3.18).

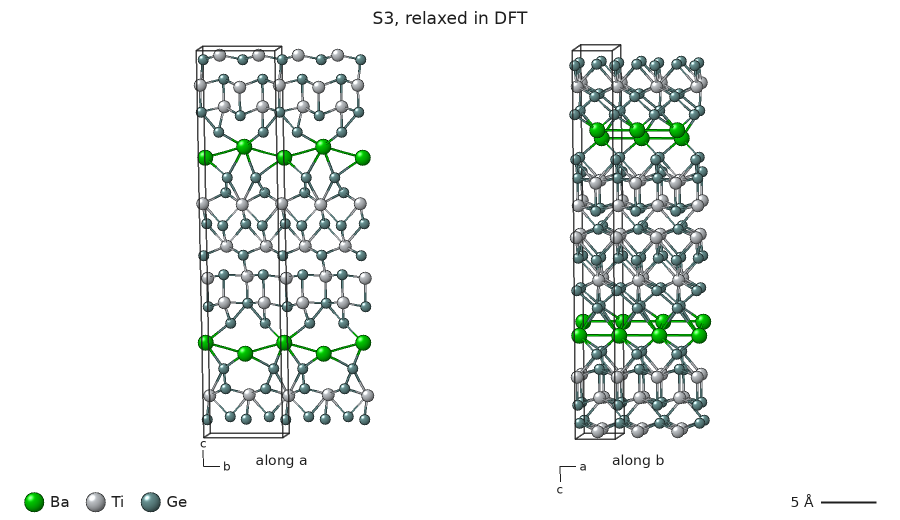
S3, relaxed in DFT, seen along a (left) and along b (right), with its conventional cell outlined.

Volume 18.49 Å³/atom. Energy +8.4 meV/atom above DFT's lowest, where the learned potential had +7.8 above its own lowest of these.
On the final k-mesh, 9×5×2, the largest force is 0.009 eV/Å.
It is a metal, with 0.386 states per eV and atom at the Fermi level, whose weight in the atoms' spheres is 70% Ti d, 20% Ge p and 4% Ge d.
The relaxation and the bands in r²SCAN+rVV10 took 13334 s on 16 CPU cores (AMD EPYC), not counting earlier runs of it.
The bands nearest the Fermi level, in eV from it:
Γ: -1.27 -1.12 -0.74 -0.56 -0.21 -0.21 -0.06 -0.02 0.12 0.20 0.26 0.34 0.42 0.51 0.56 0.71
X: -1.25 -1.12 -0.75 -0.53 -0.21 -0.19 -0.05 -0.04 0.17 0.23 0.26 0.34 0.39 0.49 0.51 0.59
F_2: -2.09 -1.98 -1.37 -1.32 -1.26 -1.17 -1.12 -1.03 -0.37 -0.27 -0.17 -0.12 0.99 1.21 1.25 1.33
SIGMA_0: -2.09 -1.98 -1.37 -1.32 -1.26 -1.17 -1.12 -1.03 -0.37 -0.27 -0.17 -0.12 0.99 1.21 1.25 1.33
Y_0: -1.28 -1.14 -0.98 -0.85 -0.62 -0.28 -0.11 -0.03 0.02 0.24 0.40 0.44 0.55 0.55 0.67 0.71
U_0: -1.28 -1.14 -0.98 -0.85 -0.62 -0.28 -0.11 -0.03 0.02 0.24 0.40 0.44 0.55 0.55 0.67 0.71
R: -2.11 -1.98 -1.37 -1.32 -1.25 -1.17 -1.12 -1.04 -0.37 -0.26 -0.17 -0.12 0.99 1.21 1.25 1.33
W: -1.97 -1.87 -1.82 -1.80 -1.62 -1.52 -1.29 -0.91 -0.85 -0.76 -0.54 0.13 0.52 0.73 0.90 0.96
S: -1.30 -1.15 -0.96 -0.87 -0.53 -0.40 -0.06 -0.03 0.02 0.25 0.40 0.42 0.55 0.55 0.67 0.71
T: -1.98 -1.89 -1.81 -1.80 -1.62 -1.52 -1.29 -0.91 -0.85 -0.76 -0.54 0.13 0.52 0.73 0.90 0.96
0.5 of the way from Γ to X: -1.26 -1.12 -0.74 -0.54 -0.21 -0.20 -0.05 -0.03 0.16 0.18 0.26 0.34 0.41 0.51 0.58 0.60
0.5 of the way from X to F_2: -1.51 -1.31 -1.22 -1.21 -0.89 -0.77 -0.58 -0.55 -0.36 -0.36 0.18 0.26 0.50 0.65 0.67 0.72
0.5 of the way from SIGMA_0 to Γ: -1.50 -1.31 -1.26 -1.12 -0.91 -0.79 -0.77 -0.60 -0.39 -0.34 0.17 0.28 0.56 0.60 0.72 0.78
0.5 of the way from Γ to Y_0: -1.17 -0.99 -0.89 -0.72 -0.49 -0.28 -0.15 0.03 0.05 0.24 0.30 0.38 0.49 0.51 0.66 0.70
0.5 of the way from U_0 to X: -1.16 -0.94 -0.92 -0.70 -0.50 -0.22 -0.09 0.04 0.06 0.27 0.31 0.34 0.46 0.47 0.61 0.73
0.5 of the way from Γ to R: -1.50 -1.31 -1.25 -1.13 -0.90 -0.78 -0.73 -0.59 -0.38 -0.34 0.17 0.28 0.55 0.60 0.71 0.77
0.5 of the way from R to W: -2.03 -1.93 -1.83 -1.75 -1.37 -1.24 -1.20 -1.01 -0.93 -0.45 -0.20 -0.03 0.63 0.96 1.10 1.17
0.5 of the way from W to S: -1.49 -1.27 -1.19 -1.12 -1.02 -0.86 -0.73 -0.55 -0.47 -0.30 -0.11 0.19 0.48 0.63 0.85 0.91
0.5 of the way from S to Γ: -1.16 -0.97 -0.90 -0.72 -0.49 -0.25 -0.13 0.01 0.06 0.25 0.30 0.36 0.48 0.49 0.65 0.71
0.5 of the way from Γ to T: -1.48 -1.40 -1.18 -1.14 -0.90 -0.83 -0.76 -0.54 -0.31 -0.17 -0.16 0.30 0.46 0.61 0.90 1.00
0.5 of the way from T to W: -1.97 -1.88 -1.81 -1.80 -1.62 -1.52 -1.29 -0.91 -0.85 -0.76 -0.54 0.13 0.52 0.73 0.90 0.96
The density of states per eV and atom, smeared by 0.1 eV, against the energy in eV from the Fermi level. An orbital's share counts only what lies in the atoms' spheres. Energies with no states are left out. Columns: total, Ti d, Ge s, Ge p.
-8.0: 0.22 0.01 0.11 0.02
-7.8: 0.25 0.01 0.12 0.02
-7.6: 0.26 0.01 0.12 0.02
-7.4: 0.22 0.01 0.11 0.01
-7.2: 0.18 0.01 0.09 0.01
-7.0: 0.14 0.00 0.07 0.01
-6.8: 0.17 0.01 0.08 0.02
-6.6: 0.13 0.00 0.05 0.01
-6.4: 0.08 0.00 0.03 0.01
-6.2: 0.11 0.00 0.04 0.01
-6.0: 0.05 0.00 0.01 0.01
-5.8: 0.09 0.00 0.01 0.02
-5.6: 0.11 0.00 0.01 0.03
-5.4: 0.16 0.01 0.01 0.05
-5.2: 0.22 0.01 0.02 0.06
-5.0: 0.24 0.01 0.02 0.07
-4.8: 0.40 0.02 0.02 0.12
-4.6: 0.34 0.02 0.02 0.10
-4.4: 0.33 0.02 0.02 0.10
-4.2: 0.32 0.02 0.01 0.10
-4.0: 0.37 0.02 0.01 0.11
-3.8: 0.39 0.02 0.01 0.12
-3.6: 0.47 0.03 0.02 0.15
-3.4: 0.54 0.05 0.02 0.17
-3.2: 0.58 0.06 0.02 0.18
-3.0: 0.50 0.05 0.01 0.15
-2.8: 0.67 0.09 0.01 0.21
-2.6: 0.67 0.09 0.01 0.20
-2.4: 0.73 0.11 0.01 0.22
-2.2: 0.67 0.12 0.01 0.19
-2.0: 0.65 0.14 0.01 0.18
-1.8: 0.55 0.13 0.01 0.14
-1.6: 0.56 0.15 0.01 0.14
-1.4: 0.58 0.17 0.01 0.12
-1.2: 0.58 0.19 0.01 0.11
-1.0: 0.55 0.19 0.01 0.10
-0.8: 0.45 0.16 0.01 0.08
-0.6: 0.41 0.15 0.01 0.07
-0.4: 0.43 0.17 0.01 0.06
-0.2: 0.41 0.18 0.01 0.06
0.0: 0.39 0.17 0.01 0.05
0.2: 0.36 0.16 0.01 0.04
0.4: 0.39 0.19 0.01 0.04
0.6: 0.58 0.28 0.01 0.05
0.8: 0.53 0.28 0.01 0.05
1.0: 0.73 0.40 0.02 0.05
1.2: 0.94 0.51 0.03 0.07
1.4: 0.96 0.54 0.03 0.06
1.6: 1.18 0.72 0.04 0.07
1.8: 1.36 0.88 0.04 0.07
2.0: 1.18 0.69 0.05 0.07
2.2: 1.03 0.54 0.06 0.08
2.4: 0.85 0.43 0.06 0.07

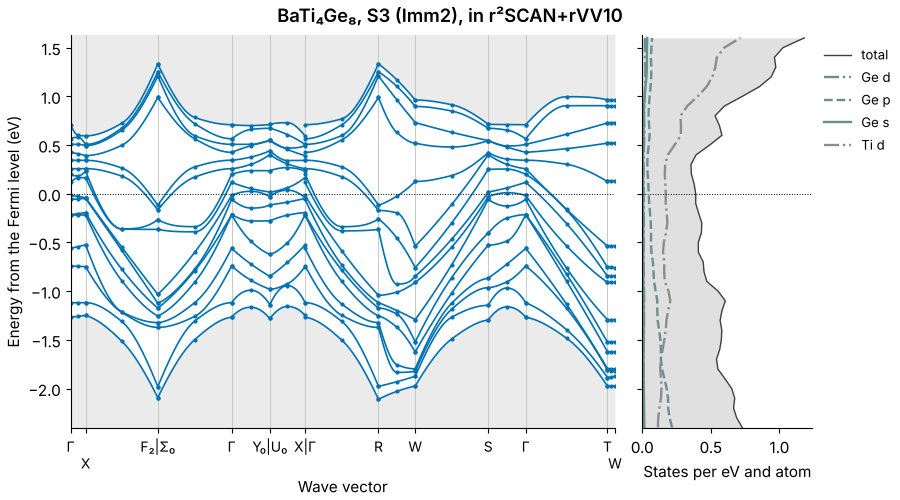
Bands and density of states of S3, in its cell of 26 atoms. It is a metal. Dots are calculated levels and lines join them in order of energy; only 16 bands round the Fermi level were kept, and any others lie in the grey areas.

S4, an ordered state, has 39 atoms in the cell that was calculated.
Its relaxation, from the learned potential's structure, with the volume in Å³/atom, the pressure in GPa, the largest force in eV/Å and the energy in meV/atom above the last step's:
18.520 -0.43 0.218 +0.91
18.482 -0.02 0.054 +0.02
18.472 +0.11 0.015 -0.02
18.488 -0.12 0.006 -0.04
18.477 +0.54 0.006 -0.05
18.486 +0.96 0.006 -0.04
18.489 +0.02 0.014 -0.03
18.489 -0.07 0.142 +0.26
18.474 +0.08 0.026 0.00
Relaxed:
Amm2; a 11.016, b 3.698, c 35.369, α 90.0, β 90.0, γ 90.0
Ba 4c 0.825 0.000 0.757
Ba 2b 0.500 0.000 0.778
Ti 4c 0.832 0.500 0.640
Ti 4c 0.834 0.500 0.943
Ti 4c 0.668 0.000 0.882
Ti 4c 0.667 0.000 0.522
Ti 2b 0.500 0.500 0.637
Ti 2b 0.500 0.500 0.941
Ti 2a 0.000 0.000 0.883
Ti 2a 0.000 0.000 0.524
Ge 4c 0.664 0.000 0.661
Ge 4c 0.667 0.000 0.954
Ge 4c 0.679 0.500 0.824
Ge 4c 0.622 0.500 0.706
Ge 4c 0.837 0.500 0.871
Ge 4c 0.833 0.500 0.505
Ge 4c 0.667 0.500 0.582
Ge 4c 0.833 0.000 0.581
Ge 2b 0.500 0.500 0.867
Ge 2b 0.500 0.500 0.504
Ge 2b 0.500 0.000 0.580
Ge 2a 0.000 0.000 0.659
Ge 2a 0.000 0.000 0.955
Ge 2a 0.000 0.500 0.822
Ge 2a 0.000 0.500 0.704
Ge 2a 0.000 0.500 0.582
Ba has 8 or 10 neighbours at 3.15–3.86 Å (uncounted ones from 3.42); Ti has 11 to 14 neighbours at 2.55–4.10 Å (uncounted ones from 3.30); Ge has 6 to 9 neighbours at 2.41–3.83 Å (uncounted ones from 3.26).

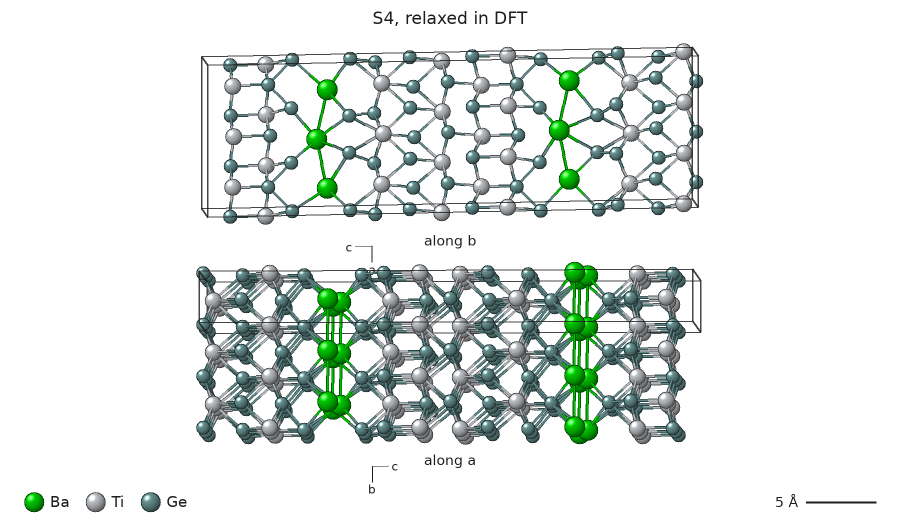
S4, relaxed in DFT, seen along b (above) and along a (below), with its conventional cell outlined.

Volume 18.47 Å³/atom. Energy +10.1 meV/atom above DFT's lowest, where the learned potential had +11.0 above its own lowest of these.
On the final k-mesh, 9×3×2, the largest force is 0.026 eV/Å.
It is a metal, with 0.376 states per eV and atom at the Fermi level, whose weight in the atoms' spheres is 71% Ti d, 20% Ge p and 4% Ge d.
The relaxation and the bands in r²SCAN+rVV10 took 15507 s on 16 CPU cores (AMD EPYC).
The density of states per eV and atom, smeared by 0.1 eV, against the energy in eV from the Fermi level. An orbital's share counts only what lies in the atoms' spheres. Energies with no states are left out. Columns: total, Ti d, Ge s, Ge p.
-8.0: 0.22 0.01 0.11 0.02
-7.8: 0.20 0.00 0.10 0.01
-7.6: 0.25 0.01 0.12 0.02
-7.4: 0.19 0.01 0.09 0.01
-7.2: 0.15 0.00 0.07 0.01
-7.0: 0.21 0.01 0.10 0.02
-6.8: 0.21 0.01 0.09 0.02
-6.6: 0.20 0.01 0.08 0.02
-6.4: 0.07 0.00 0.03 0.01
-6.2: 0.06 0.00 0.02 0.01
-6.0: 0.07 0.00 0.02 0.02
-5.8: 0.04 0.00 0.00 0.01
-5.6: 0.13 0.00 0.01 0.04
-5.4: 0.22 0.01 0.03 0.06
-5.2: 0.16 0.01 0.02 0.04
-5.0: 0.24 0.01 0.02 0.07
-4.8: 0.36 0.02 0.02 0.11
-4.6: 0.35 0.02 0.02 0.11
-4.4: 0.38 0.02 0.02 0.12
-4.2: 0.32 0.02 0.02 0.10
-4.0: 0.37 0.02 0.01 0.11
-3.8: 0.38 0.02 0.01 0.12
-3.6: 0.43 0.03 0.02 0.14
-3.4: 0.57 0.05 0.02 0.18
-3.2: 0.51 0.05 0.02 0.16
-3.0: 0.59 0.07 0.02 0.18
-2.8: 0.67 0.09 0.01 0.21
-2.6: 0.63 0.09 0.01 0.19
-2.4: 0.69 0.11 0.01 0.21
-2.2: 0.67 0.13 0.01 0.19
-2.0: 0.69 0.15 0.01 0.18
-1.8: 0.57 0.13 0.01 0.15
-1.6: 0.56 0.15 0.01 0.14
-1.4: 0.54 0.16 0.01 0.12
-1.2: 0.60 0.19 0.01 0.11
-1.0: 0.51 0.17 0.01 0.09
-0.8: 0.51 0.18 0.01 0.09
-0.6: 0.44 0.16 0.01 0.08
-0.4: 0.41 0.17 0.01 0.06
-0.2: 0.39 0.17 0.01 0.05
0.0: 0.36 0.16 0.00 0.05
0.2: 0.38 0.18 0.01 0.04
0.4: 0.38 0.18 0.01 0.04
0.6: 0.55 0.27 0.01 0.05
0.8: 0.59 0.31 0.01 0.05
1.0: 0.73 0.41 0.02 0.05
1.2: 0.96 0.53 0.03 0.07
1.4: 0.96 0.55 0.03 0.06
1.6: 1.24 0.78 0.03 0.07
1.8: 1.27 0.84 0.04 0.06
2.0: 1.07 0.62 0.06 0.07
2.2: 1.01 0.53 0.06 0.08
2.4: 0.92 0.47 0.06 0.08

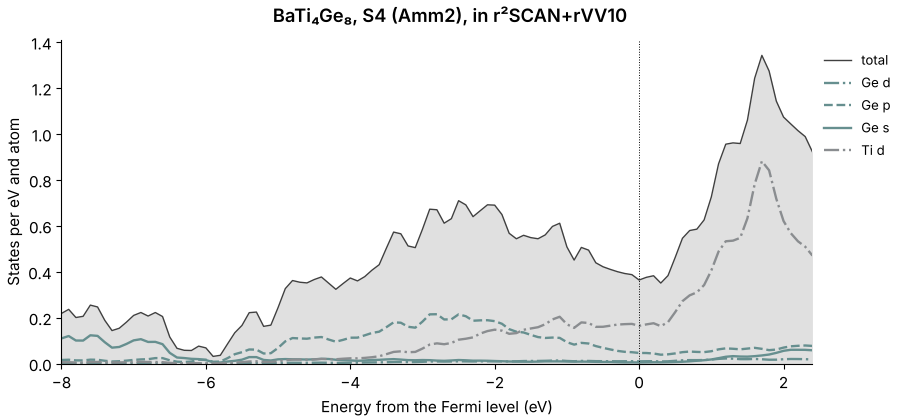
Density of states of S4, smeared by 0.1 eV. It is a metal. No bands along a path were calculated for this cell of 39 atoms.

S8, an ordered state, has 52 atoms in the cell that was calculated.
Its relaxation, from the learned potential's structure, with the volume in Å³/atom, the pressure in GPa, the largest force in eV/Å and the energy in meV/atom above the last step's:
18.496 -0.41 0.265 +2.03
18.496 -0.02 0.268 +2.03
18.496 -0.43 0.267 +2.03
18.496 -0.39 0.267 +2.03
18.480 -0.02 0.117 +0.12
18.473 -0.02 0.046 -0.02
18.465 +0.16 0.014 -0.03
18.487 -0.08 0.015 -0.02
18.480 +0.34 0.004 -0.03
18.489 +0.25 0.018 -0.03
18.491 +0.28 0.005 -0.03
18.508 +0.04 0.017 0.00
The relaxation didn't finish. Its last structure:
Cm; a 72.065, b 3.673, c 7.295, α 90.0, β 94.7, γ 90.0
Ba 2a 0.725 0.000 0.676
Ba 2a 0.975 0.000 0.969
Ba 2a 0.708 0.000 0.155
Ba 2a 0.956 0.000 0.454
Ti 2a 0.652 0.500 0.607
Ti 2a 0.555 0.500 0.779
Ti 2a 0.772 0.000 0.553
Ti 2a 0.595 0.000 0.815
Ti 2a 0.901 0.500 0.911
Ti 2a 0.807 0.500 0.588
Ti 2a 0.528 0.000 0.511
Ti 2a 0.845 0.000 0.616
Ti 2a 0.653 0.500 0.108
Ti 2a 0.555 0.500 0.283
Ti 2a 0.769 0.000 0.073
Ti 2a 0.595 0.000 0.310
Ti 2a 0.902 0.500 0.412
Ti 2a 0.805 0.500 0.083
Ti 2a 0.525 0.000 0.008
Ti 2a 0.845 0.000 0.115
Ge 2a 0.664 0.000 0.863
Ge 2a 0.563 0.000 0.537
Ge 2a 0.743 0.500 0.017
Ge 2a 0.687 0.500 0.816
Ge 2a 0.774 0.500 0.815
Ge 2a 0.587 0.500 0.556
Ge 2a 0.624 0.000 0.585
Ge 2a 0.624 0.500 0.836
Ge 2a 0.913 0.000 0.675
Ge 2a 0.804 0.000 0.836
Ge 2a 0.995 0.500 0.673
Ge 2a 0.936 0.500 0.761
Ge 2a 0.519 0.500 0.749
Ge 2a 0.834 0.500 0.858
Ge 2a 0.873 0.000 0.889
Ge 2a 0.873 0.500 0.640
Ge 2a 0.665 0.000 0.371
Ge 2a 0.561 0.000 0.036
Ge 2a 0.747 0.500 0.360
Ge 2a 0.687 0.500 0.464
Ge 2a 0.781 0.500 0.322
Ge 2a 0.586 0.500 0.055
Ge 2a 0.625 0.000 0.085
Ge 2a 0.624 0.500 0.334
Ge 2a 0.913 0.000 0.166
Ge 2a 0.811 0.000 0.340
Ge 2a 0.995 0.500 0.298
Ge 2a 0.936 0.500 0.115
Ge 2a 0.519 0.500 0.257
Ge 2a 0.837 0.500 0.359
Ge 2a 0.874 0.000 0.389
Ge 2a 0.874 0.500 0.138
Ba has 8 to 10 neighbours at 3.26–3.91 Å (uncounted ones from 3.53); Ti has 11 to 14 neighbours at 2.51–4.32 Å (uncounted ones from 3.12); Ge has 5 to 10 neighbours at 2.49–3.65 Å (uncounted ones from 2.77).

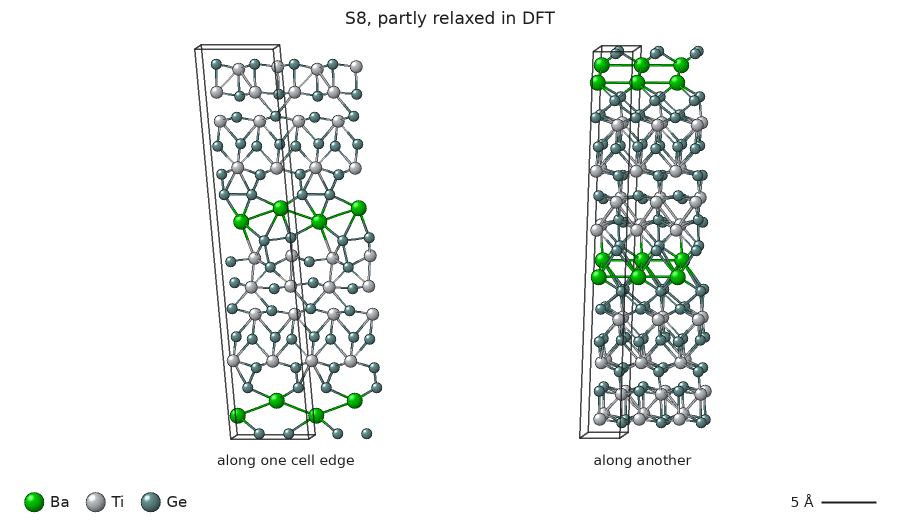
S8, partly relaxed in DFT, seen along one cell edge (left) and along another (right), with its smallest cell outlined.

Volume 18.51 Å³/atom. Energy +16.3 meV/atom above DFT's lowest, where the learned potential had +14.5 above its own lowest of these.
On the final k-mesh, 9×5×1, the largest force is 0.081 eV/Å.
It is a metal, with 0.379 states per eV and atom at the Fermi level, whose weight in the atoms' spheres is 70% Ti d, 20% Ge p and 4% Ge d.
The relaxation and the bands in r²SCAN+rVV10 took 36308 s on 16 CPU cores (AMD EPYC), not counting earlier runs of it.
The density of states per eV and atom, smeared by 0.1 eV, against the energy in eV from the Fermi level. An orbital's share counts only what lies in the atoms' spheres. Energies with no states are left out. Columns: total, Ti d, Ge s, Ge p.
-8.0: 0.27 0.01 0.13 0.02
-7.8: 0.30 0.01 0.15 0.02
-7.6: 0.20 0.01 0.09 0.01
-7.4: 0.14 0.00 0.07 0.01
-7.2: 0.10 0.00 0.05 0.01
-7.0: 0.07 0.00 0.03 0.01
-6.8: 0.20 0.01 0.10 0.02
-6.6: 0.15 0.01 0.07 0.02
-6.4: 0.11 0.00 0.05 0.01
-6.2: 0.12 0.00 0.05 0.01
-6.0: 0.11 0.00 0.03 0.02
-5.8: 0.10 0.00 0.01 0.03
-5.6: 0.11 0.00 0.01 0.03
-5.4: 0.15 0.01 0.01 0.04
-5.2: 0.16 0.01 0.02 0.04
-5.0: 0.27 0.01 0.02 0.08
-4.8: 0.32 0.01 0.02 0.10
-4.6: 0.38 0.02 0.02 0.11
-4.4: 0.39 0.02 0.02 0.12
-4.2: 0.30 0.02 0.01 0.09
-4.0: 0.27 0.02 0.01 0.08
-3.8: 0.43 0.03 0.02 0.13
-3.6: 0.51 0.04 0.02 0.16
-3.4: 0.51 0.04 0.02 0.16
-3.2: 0.52 0.05 0.01 0.16
-3.0: 0.47 0.05 0.01 0.15
-2.8: 0.59 0.07 0.01 0.19
-2.6: 0.61 0.08 0.02 0.19
-2.4: 0.63 0.10 0.01 0.18
-2.2: 0.69 0.12 0.01 0.19
-2.0: 0.74 0.15 0.01 0.20
-1.8: 0.67 0.16 0.01 0.18
-1.6: 0.58 0.15 0.01 0.14
-1.4: 0.54 0.15 0.01 0.12
-1.2: 0.59 0.18 0.01 0.12
-1.0: 0.55 0.18 0.01 0.10
-0.8: 0.49 0.18 0.01 0.09
-0.6: 0.51 0.19 0.01 0.09
-0.4: 0.44 0.18 0.01 0.06
-0.2: 0.42 0.17 0.01 0.06
0.0: 0.38 0.17 0.01 0.05
0.2: 0.33 0.15 0.01 0.03
0.4: 0.47 0.22 0.01 0.04
0.6: 0.57 0.26 0.01 0.05
0.8: 0.55 0.27 0.01 0.05
1.0: 0.64 0.34 0.02 0.05
1.2: 0.79 0.43 0.02 0.06
1.4: 0.95 0.52 0.03 0.07
1.6: 1.09 0.62 0.04 0.07
1.8: 1.30 0.81 0.04 0.07
2.0: 1.34 0.82 0.05 0.08
2.2: 1.00 0.55 0.05 0.07
2.4: 0.88 0.44 0.05 0.07

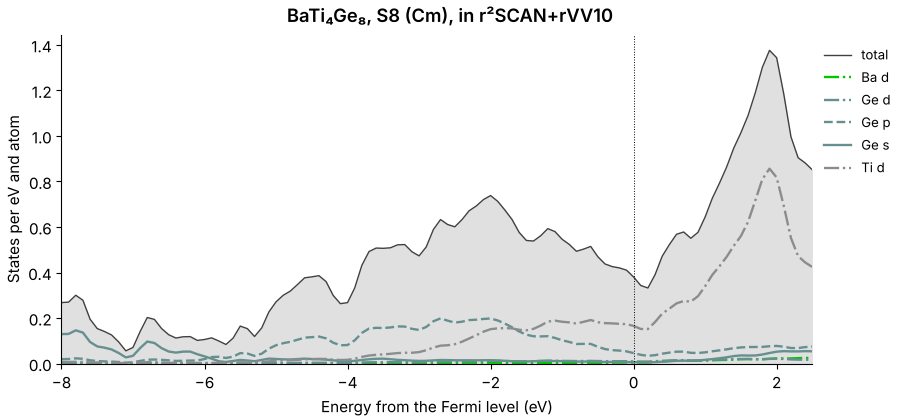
Density of states of S8, smeared by 0.1 eV. It is a metal. No bands along a path were calculated for this cell of 52 atoms.
